# Powder patterns and thermal motion: Mn2Cu2Sn2O9, polymorph F1

DFT here is VASP in r²SCAN+rVV10.

The nominal charges in Mn2Cu2Sn2O9 are Mn +4, Cu +1, Sn +4 and O -2.

The phonons here are calculated in the learned interatomic potential that was used for the structure search.

A powder pattern is how a laboratory would recognise the phase. The lines' places follow from the cell by Bragg's law, λ = 2d sin θ, and their strengths from the structure factor F = Σ f·exp(−2π² g·U·g)·exp(2πi g·r), summed over the atoms. Here g is the reciprocal vector of length 1/d, r an atom's place, U its tensor of mean square displacements, and f its scattering strength. For X-rays f starts at the atomic number and falls with sin θ/λ, and for neutrons it's a fixed length, which doesn't grow with the atomic number. Both come from standard tables for neutral, natural atoms. The wavelength is set to λ = 1.5406 Å (copper Kα₁) throughout.

Polymorph F1's values are those of ordering F1-1 (P-1, 30 atoms) alone. It stands for 100% of the weight at 300 K, which is its own and that of any other orderings that weren't calculated and are assigned to it. It is periodic, so disorder among the sites isn't included.

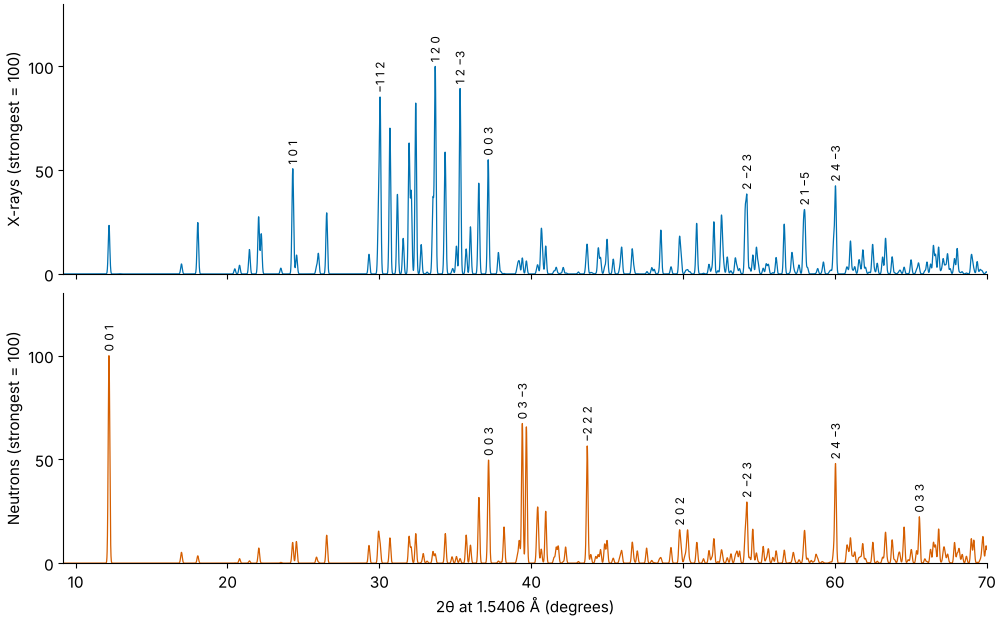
The calculated powder pattern of F1, for X-rays (top) and neutrons (bottom). Lines are given a full width of 0.12°, and some strong peaks are labelled, in the conventional cell of F1, by the reflection that adds the most at their top.

## Polymorph F1

DFT's static cell, in P-1, has a = 5.621, b = 8.113 and c = 8.387 Å, with α = 112.5°, β = 106.1° and γ = 97.6°. The thermal strain comes from the learned potential's phonons in twelve strained cells. To first order it is the elastic compliance times Σ E·γ/V, where E is a mode's energy with its zero-point part, γ its Grüneisen tensor and V the volume. At 300 K that gives 0.46%, 0.35% and 0.24% along a, b and c. The cell then has a = 5.647, b = 8.141 and c = 8.408 Å, with α = 112.5°, β = 106.1° and γ = 97.7°, which is 1.0% larger in volume. The fractional coordinates are left as DFT's.

### Thermal motion

An atom of mass m has U = Σ E·e·e*/(m·ω²), averaged over the mesh's wave vectors and summed over the branches, where E is a mode's energy with its zero-point part and e the atom's part of its eigenvector. These come from the learned potential's harmonic phonons, on a mesh of 10×8×8. A finite mesh misses a little of the longest waves' motion. At 300 K the distinct sites have the following, in Å², with B = 8π²U for the mean.

| Element and Wyckoff letter | x | y | z | Least U | Middle | Greatest | Mean U | B |
| --- | --- | --- | --- | --- | --- | --- | --- | --- |
| O i | 0.4522 | 0.1241 | 0.6210 | 0.0035 | 0.0049 | 0.0122 | 0.0069 | 0.54 |
| O i | 0.2099 | 0.5485 | 0.3669 | 0.0041 | 0.0044 | 0.0064 | 0.0050 | 0.39 |
| O i | 0.3309 | 0.1651 | 0.9441 | 0.0035 | 0.0042 | 0.0097 | 0.0058 | 0.46 |
| O i | 0.6019 | 0.8108 | 0.6822 | 0.0037 | 0.0053 | 0.0064 | 0.0051 | 0.41 |
| O i | 0.1284 | 0.8043 | 0.6436 | 0.0036 | 0.0050 | 0.0060 | 0.0048 | 0.38 |
| O i | 0.6922 | 0.5230 | 0.3460 | 0.0037 | 0.0046 | 0.0078 | 0.0054 | 0.43 |
| O i | 0.8815 | 0.1454 | 0.0344 | 0.0039 | 0.0047 | 0.0062 | 0.0049 | 0.39 |
| O i | 0.7243 | 0.4707 | 0.9839 | 0.0043 | 0.0048 | 0.0064 | 0.0052 | 0.41 |
| O i | 0.0362 | 0.8360 | 0.3177 | 0.0034 | 0.0044 | 0.0119 | 0.0066 | 0.52 |
| Mn i | 0.6731 | 0.1574 | 0.4982 | 0.0030 | 0.0032 | 0.0046 | 0.0036 | 0.28 |
| Mn h | 0.5000 | 0.5000 | 0.5000 | 0.0030 | 0.0034 | 0.0062 | 0.0042 | 0.33 |
| Mn g | 0.0000 | 0.5000 | 0.5000 | 0.0030 | 0.0035 | 0.0053 | 0.0039 | 0.31 |
| Cu i | 0.0601 | 0.3923 | 0.0951 | 0.0037 | 0.0058 | 0.0148 | 0.0081 | 0.64 |
| Cu i | 0.5957 | 0.1790 | 0.1451 | 0.0033 | 0.0047 | 0.0082 | 0.0054 | 0.43 |
| Sn i | 0.3512 | 0.3225 | 0.8040 | 0.0028 | 0.0031 | 0.0040 | 0.0033 | 0.26 |
| Sn i | 0.0379 | 0.0152 | 0.2008 | 0.0029 | 0.0033 | 0.0035 | 0.0032 | 0.26 |

| T (K) | Mean U of O | Mean U of Mn | Mean U of Cu | Mean U of Sn |
| --- | --- | --- | --- | --- |
| 0 | 0.0028 | 0.0014 | 0.0018 | 0.0009 |
| 100 | 0.0032 | 0.0018 | 0.0027 | 0.0013 |
| 200 | 0.0042 | 0.0027 | 0.0047 | 0.0023 |
| 300 | 0.0055 | 0.0038 | 0.0067 | 0.0033 |
| 400 | 0.0069 | 0.0050 | 0.0089 | 0.0043 |
| 600 | 0.0099 | 0.0073 | 0.0132 | 0.0063 |
| 900 | 0.0145 | 0.0109 | 0.0197 | 0.0095 |

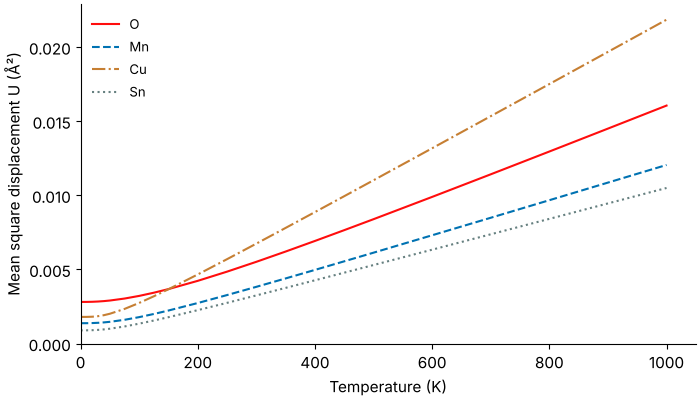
The harmonic mean square displacement along one direction in F1, averaged over directions and over each element's atoms. What remains at 0 K is zero-point motion.

### The strongest X-ray line, worked through

For 1 2 0, d = 2.6591 Å, so 2θ = 33.68° and sin θ/λ = 0.1880 per Å. Each element's sum is over its atoms in the calculated cell of 30, and holds their phases and thermal factors.

| Element | f (electrons) | Sum, real part | Imaginary part |
| --- | --- | --- | --- |
| O | 5.83 | −2.903 | 0.000 |
| Mn | 19.42 | 1.975 | 0.000 |
| Cu | 23.97 | 2.982 | 0.000 |
| Sn | 41.01 | 3.785 | 0.000 |

Adding f times each sum gives |F| = 248.1 electrons. The line's strength is |F|² times the number of equivalent reflections, 2, times the Lorentz and polarisation factor (1 + cos²2θ)/(sin²θ·cos θ) = 21.1. Neutrons have the same form without the factor 1 + cos²2θ.

### Lines

From 2θ = 3.1° to 70°, 233 distinct reflections reach 1% of the strongest for X-rays or for neutrons. These are the 150 strongest. Reflections that overlap are listed apart.

| h k l | d (Å) | 2θ (°) | Equivalents | X-ray F (electrons) | X-ray strength (strongest = 100) | Neutron F (fm) | Neutron strength (strongest = 100) |
| --- | --- | --- | --- | --- | --- | --- | --- |
| 0 0 1 | 7.2505 | 12.20 | 2 | 39.4 | 20.8 | 39.2 | 100.0 |
| 1 −1 0 | 4.9121 | 18.04 | 2 | 64.1 | 24.9 | 11.0 | 3.6 |
| 0 1 1 | 4.2684 | 20.79 | 2 | 30.6 | 4.2 | 9.9 | 2.2 |
| −1 1 1 | 4.1403 | 21.44 | 2 | 52.9 | 11.8 | 7.3 | 1.1 |
| 0 1 −2 | 4.0303 | 22.04 | 2 | 56.3 | 12.7 | 4.2 | 0.4 |
| 0 2 −1 | 4.0259 | 22.06 | 2 | 62.9 | 15.8 | 18.8 | 7.1 |
| 1 −1 1 | 3.9969 | 22.22 | 2 | 70.2 | 19.4 | 1.8 | 0.1 |
| 1 0 1 | 3.6616 | 24.29 | 2 | 110.8 | 40.0 | 20.4 | 7.0 |
| 1 0 −2 | 3.6547 | 24.34 | 2 | 68.3 | 15.2 | 5.1 | 0.4 |
| 0 0 2 | 3.6253 | 24.54 | 2 | 40.3 | 5.2 | 24.8 | 10.2 |
| 0 2 0 | 3.6210 | 24.57 | 2 | 37.0 | 4.4 | 5.9 | 0.6 |
| 1 −2 0 | 3.4424 | 25.86 | 2 | 34.5 | 3.4 | 14.0 | 2.9 |
| 0 2 −2 | 3.4265 | 25.98 | 2 | 58.9 | 9.8 | 5.7 | 0.5 |
| 1 −2 1 | 3.3568 | 26.53 | 2 | 104.6 | 29.6 | 31.1 | 13.8 |
| 1 2 −1 | 3.0439 | 29.32 | 2 | 65.9 | 9.5 | 27.2 | 8.7 |
| 1 2 −2 | 2.9818 | 29.94 | 2 | 115.3 | 27.8 | 36.1 | 14.7 |
| −1 1 2 | 2.9713 | 30.05 | 2 | 199.4 | 82.6 | 27.7 | 8.6 |
| −1 2 1 | 2.9102 | 30.70 | 2 | 188.7 | 70.7 | 34.0 | 12.5 |
| 1 −1 2 | 2.8654 | 31.19 | 2 | 141.8 | 38.5 | 2.0 | 0.0 |
| 1 1 1 | 2.8317 | 31.57 | 2 | 96.0 | 17.2 | 0.5 | 0.0 |
| 2 0 −1 | 2.7982 | 31.96 | 2 | 185.3 | 62.5 | 36.1 | 13.1 |
| 0 1 2 | 2.7869 | 32.09 | 2 | 103.0 | 19.1 | 25.5 | 6.5 |
| 0 2 1 | 2.7855 | 32.11 | 2 | 106.7 | 20.5 | 11.4 | 1.3 |
| 1 −2 2 | 2.7613 | 32.40 | 2 | 216.4 | 82.8 | 38.7 | 14.6 |
| 1 1 −3 | 2.7319 | 32.76 | 2 | 90.7 | 14.2 | 5.3 | 0.3 |
| −2 1 1 | 2.7211 | 32.89 | 2 | 10.3 | 0.2 | 22.3 | 4.7 |
| 0 3 −1 | 2.6703 | 33.53 | 2 | 143.6 | 33.8 | 24.8 | 5.6 |
| 1 2 0 | 2.6591 | 33.68 | 2 | 248.1 | 100.0 | 22.4 | 4.5 |
| 2 0 0 | 2.6122 | 34.30 | 2 | 103.0 | 16.6 | 8.4 | 0.6 |
| 0 2 −3 | 2.6109 | 34.32 | 2 | 89.5 | 12.5 | 5.8 | 0.3 |
| 0 3 −2 | 2.6089 | 34.35 | 2 | 105.1 | 17.2 | 39.3 | 13.5 |
| 2 0 −2 | 2.6089 | 34.35 | 2 | 105.2 | 17.2 | 6.4 | 0.4 |
| 1 −3 1 | 2.5563 | 35.08 | 2 | 95.2 | 13.5 | 19.7 | 3.3 |
| 1 2 −3 | 2.5395 | 35.32 | 2 | 247.6 | 89.8 | 16.4 | 2.2 |
| 2 1 −1 | 2.5118 | 35.72 | 2 | 92.1 | 12.1 | 41.2 | 13.8 |
| 2 1 −2 | 2.4929 | 36.00 | 2 | 127.5 | 22.8 | 33.3 | 8.9 |
| 1 −3 0 | 2.4584 | 36.52 | 2 | 98.7 | 13.3 | 16.4 | 2.1 |
| 2 −2 0 | 2.4560 | 36.56 | 2 | 155.8 | 32.9 | 62.7 | 30.7 |
| −2 1 2 | 2.4178 | 37.16 | 2 | 106.6 | 14.9 | 15.9 | 1.9 |
| 0 0 3 | 2.4168 | 37.17 | 2 | 175.6 | 40.3 | 62.5 | 29.5 |
| 0 3 0 | 2.4140 | 37.22 | 2 | 27.5 | 1.0 | 57.5 | 25.0 |
| 2 −1 1 | 2.3757 | 37.84 | 2 | 90.8 | 10.4 | 11.8 | 1.0 |
| −2 2 1 | 2.3535 | 38.21 | 2 | 13.7 | 0.2 | 49.8 | 17.8 |
| −1 2 2 | 2.2953 | 39.22 | 2 | 65.8 | 5.0 | 39.1 | 10.5 |
| 0 3 −3 | 2.2843 | 39.41 | 2 | 82.0 | 7.7 | 100.6 | 68.9 |
| 2 1 0 | 2.2696 | 39.68 | 2 | 74.6 | 6.3 | 100.0 | 67.2 |
| 1 3 −1 | 2.2320 | 40.38 | 2 | 47.1 | 2.4 | 44.0 | 12.6 |
| 2 1 −3 | 2.2284 | 40.45 | 2 | 53.4 | 3.1 | 57.1 | 21.2 |
| 2 0 1 | 2.2172 | 40.66 | 2 | 133.7 | 19.2 | 32.5 | 6.8 |
| 2 0 −3 | 2.2131 | 40.74 | 2 | 88.0 | 8.3 | 7.2 | 0.3 |
| −1 1 3 | 2.2019 | 40.95 | 2 | 113.2 | 13.5 | 63.4 | 25.6 |
| 1 2 1 | 2.1669 | 41.65 | 2 | 54.5 | 3.0 | 35.1 | 7.6 |
| 1 3 −3 | 2.1603 | 41.78 | 2 | 16.8 | 0.3 | 36.7 | 8.3 |
| 1 −1 3 | 2.1367 | 42.26 | 2 | 13.6 | 0.2 | 36.2 | 7.9 |
| 2 −3 0 | 2.0735 | 43.62 | 2 | 74.5 | 5.1 | 22.4 | 2.9 |
| −2 2 2 | 2.0702 | 43.69 | 2 | 116.1 | 12.3 | 100.1 | 56.8 |
| 1 2 −4 | 2.0598 | 43.92 | 2 | 26.8 | 0.6 | 27.5 | 4.3 |
| 0 1 3 | 2.0385 | 44.41 | 2 | 94.9 | 7.9 | 27.1 | 4.0 |
| 0 3 1 | 2.0369 | 44.44 | 2 | 78.0 | 5.3 | 5.1 | 0.1 |
| 1 −3 3 | 2.0316 | 44.56 | 2 | 93.5 | 7.6 | 34.8 | 6.6 |
| −2 1 3 | 2.0198 | 44.84 | 2 | 61.4 | 3.2 | 41.4 | 9.3 |
| 0 4 −2 | 2.0129 | 45.00 | 2 | 131.7 | 14.8 | 43.2 | 10.0 |
| 1 3 0 | 1.9959 | 45.40 | 2 | 92.2 | 7.1 | 20.8 | 2.3 |
| 0 1 −4 | 1.9755 | 45.90 | 2 | 67.4 | 3.7 | 21.2 | 2.3 |
| 0 4 −1 | 1.9729 | 45.96 | 2 | 116.4 | 11.0 | 30.9 | 5.0 |
| −2 3 1 | 1.9457 | 46.64 | 2 | 102.5 | 8.3 | 20.4 | 2.1 |
| 1 −4 2 | 1.9453 | 46.65 | 2 | 66.6 | 3.5 | 38.0 | 7.3 |
| 2 1 1 | 1.9324 | 46.99 | 2 | 12.4 | 0.1 | 34.8 | 6.0 |
| 0 3 −4 | 1.9090 | 47.60 | 2 | 6.7 | 0.0 | 38.9 | 7.4 |
| 1 −4 0 | 1.8742 | 48.53 | 2 | 165.0 | 19.6 | 21.2 | 2.1 |
| 3 0 −1 | 1.8507 | 49.19 | 2 | 47.3 | 1.6 | 34.1 | 5.4 |
| 2 0 2 | 1.8308 | 49.76 | 2 | 149.2 | 15.1 | 56.3 | 14.4 |
| 2 0 −4 | 1.8273 | 49.86 | 2 | 110.2 | 8.2 | 40.3 | 7.3 |
| 2 3 −2 | 1.8158 | 50.20 | 2 | 44.5 | 1.3 | 31.8 | 4.5 |
| 0 0 4 | 1.8126 | 50.30 | 2 | 20.3 | 0.3 | 55.8 | 13.9 |
| 1 −4 3 | 1.7929 | 50.89 | 2 | 188.3 | 22.9 | 41.1 | 7.4 |
| 1 4 −3 | 1.7914 | 50.94 | 2 | 57.7 | 2.1 | 29.2 | 3.7 |
| 3 −2 0 | 1.7666 | 51.70 | 2 | 77.8 | 3.8 | 29.1 | 3.6 |
| −2 2 3 | 1.7563 | 52.03 | 2 | 202.6 | 25.2 | 53.4 | 12.0 |
| 3 0 0 | 1.7415 | 52.50 | 2 | 181.3 | 19.8 | 32.2 | 4.3 |
| 3 0 −3 | 1.7393 | 52.58 | 2 | 150.9 | 13.7 | 28.5 | 3.4 |
| 1 4 −1 | 1.7364 | 52.67 | 2 | 83.4 | 4.2 | 7.1 | 0.2 |
| 2 3 −1 | 1.7291 | 52.91 | 2 | 116.7 | 8.1 | 25.2 | 2.6 |
| 0 4 −4 | 1.7132 | 53.44 | 2 | 114.0 | 7.5 | 29.8 | 3.6 |
| 3 1 −3 | 1.7099 | 53.55 | 2 | 77.0 | 3.4 | 37.3 | 5.6 |
| 1 −3 4 | 1.7050 | 53.72 | 2 | 67.1 | 2.6 | 38.5 | 5.9 |
| 0 3 2 | 1.6940 | 54.09 | 2 | 222.3 | 27.8 | 49.5 | 9.7 |
| 2 −2 3 | 1.6909 | 54.20 | 2 | 249.2 | 34.8 | 84.6 | 28.2 |
| 1 −1 4 | 1.6800 | 54.58 | 2 | 84.4 | 3.9 | 52.6 | 10.8 |
| 1 2 −5 | 1.6798 | 54.59 | 2 | 88.3 | 4.3 | 36.1 | 5.1 |
| −3 1 3 | 1.6731 | 54.83 | 2 | 141.8 | 11.0 | 26.3 | 2.7 |
| 1 4 −4 | 1.6698 | 54.94 | 2 | 94.9 | 4.9 | 12.4 | 0.6 |
| 3 −2 1 | 1.6606 | 55.28 | 2 | 72.1 | 2.8 | 46.5 | 8.2 |
| 3 −1 1 | 1.6552 | 55.47 | 2 | 93.8 | 4.7 | 21.7 | 1.8 |
| 1 1 −5 | 1.6509 | 55.63 | 2 | 84.3 | 3.8 | 38.6 | 5.6 |
| 3 −3 0 | 1.6374 | 56.13 | 2 | 124.1 | 8.0 | 40.3 | 6.1 |
| 2 1 2 | 1.6232 | 56.66 | 2 | 218.2 | 24.1 | 40.0 | 5.9 |
| −3 3 1 | 1.6103 | 57.16 | 2 | 103.3 | 5.3 | 2.0 | 0.0 |
| −2 4 1 | 1.6098 | 57.18 | 2 | 98.0 | 4.8 | 12.7 | 0.6 |
| 3 2 −2 | 1.6077 | 57.26 | 2 | 74.2 | 2.7 | 36.8 | 4.9 |
| 0 3 −5 | 1.5907 | 57.93 | 2 | 205.8 | 20.4 | 33.4 | 4.0 |
| 0 5 −3 | 1.5892 | 57.99 | 2 | 75.5 | 2.7 | 34.5 | 4.2 |
| 1 −4 4 | 1.5891 | 57.99 | 2 | 5.6 | 0.0 | 31.1 | 3.4 |
| 2 1 −5 | 1.5882 | 58.03 | 2 | 219.2 | 23.0 | 47.3 | 7.9 |
| 3 0 1 | 1.5703 | 58.75 | 2 | 22.6 | 0.2 | 34.7 | 4.2 |
| 0 5 −1 | 1.5585 | 59.24 | 2 | 110.3 | 5.6 | 7.5 | 0.2 |
| 3 2 −1 | 1.5427 | 59.91 | 2 | 186.2 | 15.5 | 38.3 | 4.9 |
| 2 4 −3 | 1.5398 | 60.04 | 2 | 298.2 | 39.5 | 116.3 | 45.5 |
| 2 0 3 | 1.5227 | 60.78 | 2 | 57.7 | 1.4 | 32.2 | 3.4 |
| 2 4 −2 | 1.5220 | 60.81 | 2 | 51.4 | 1.1 | 37.0 | 4.5 |
| 2 0 −5 | 1.5200 | 60.90 | 2 | 49.6 | 1.1 | 34.3 | 3.9 |
| 3 2 −4 | 1.5172 | 61.02 | 2 | 192.5 | 15.9 | 61.1 | 12.2 |
| 2 3 −5 | 1.5109 | 61.30 | 2 | 90.7 | 3.5 | 40.9 | 5.4 |
| −2 3 3 | 1.5052 | 61.56 | 2 | 93.0 | 3.6 | 26.1 | 2.2 |
| 1 −5 0 | 1.5041 | 61.61 | 2 | 95.8 | 3.8 | 10.0 | 0.3 |
| 0 4 −5 | 1.4996 | 61.82 | 2 | 110.7 | 5.1 | 45.2 | 6.6 |
| 0 5 −4 | 1.4989 | 61.85 | 2 | 130.8 | 7.1 | 32.4 | 3.4 |
| −2 2 4 | 1.4856 | 62.46 | 2 | 140.0 | 8.0 | 27.5 | 2.4 |
| 2 −5 1 | 1.4849 | 62.50 | 2 | 132.2 | 7.1 | 51.2 | 8.3 |
| −1 4 2 | 1.4788 | 62.78 | 2 | 113.5 | 5.2 | 17.4 | 1.0 |
| 3 −3 2 | 1.4714 | 63.14 | 2 | 140.8 | 7.9 | 28.2 | 2.5 |
| 2 −5 2 | 1.4673 | 63.33 | 2 | 204.8 | 16.6 | 66.8 | 13.8 |
| 1 2 3 | 1.4584 | 63.77 | 2 | 146.0 | 8.3 | 61.1 | 11.5 |
| 0 5 0 | 1.4484 | 64.26 | 2 | 51.2 | 1.0 | 38.4 | 4.5 |
| 2 −5 0 | 1.4424 | 64.56 | 2 | 92.7 | 3.3 | 75.1 | 17.0 |
| 1 −2 5 | 1.4335 | 65.01 | 2 | 101.2 | 3.8 | 16.2 | 0.8 |
| 2 −2 4 | 1.4327 | 65.05 | 2 | 39.5 | 0.6 | 35.0 | 3.7 |
| 3 2 0 | 1.4263 | 65.38 | 2 | 67.1 | 1.7 | 44.3 | 5.8 |
| −3 4 1 | 1.4240 | 65.49 | 2 | 110.9 | 4.5 | 2.1 | 0.0 |
| 0 3 3 | 1.4228 | 65.56 | 2 | 63.4 | 1.5 | 88.0 | 22.9 |
| 1 5 −1 | 1.4132 | 66.06 | 2 | 126.2 | 5.7 | 16.3 | 0.8 |
| 1 4 1 | 1.4087 | 66.30 | 2 | 115.6 | 4.8 | 48.3 | 6.8 |
| −1 1 5 | 1.4053 | 66.48 | 2 | 128.8 | 5.9 | 19.5 | 1.1 |
| −4 1 2 | 1.4051 | 66.49 | 2 | 145.3 | 7.5 | 54.6 | 8.6 |
| −4 1 1 | 1.4026 | 66.62 | 2 | 159.6 | 9.0 | 54.0 | 8.4 |
| 1 2 −6 | 1.3988 | 66.83 | 2 | 154.1 | 8.3 | 72.2 | 15.0 |
| 0 2 4 | 1.3935 | 67.12 | 2 | 132.2 | 6.1 | 23.5 | 1.6 |
| 2 4 −5 | 1.3920 | 67.20 | 2 | 70.5 | 1.7 | 44.9 | 5.8 |
| 1 1 4 | 1.3905 | 67.28 | 2 | 102.7 | 3.7 | 28.5 | 2.3 |
| 3 −4 2 | 1.3881 | 67.41 | 2 | 129.3 | 5.8 | 11.6 | 0.4 |
| −4 2 1 | 1.3798 | 67.87 | 2 | 128.7 | 5.6 | 58.7 | 9.7 |
| 1 −1 5 | 1.3767 | 68.05 | 2 | 190.2 | 12.2 | 40.1 | 4.5 |
| 2 1 3 | 1.3745 | 68.17 | 2 | 36.8 | 0.5 | 48.7 | 6.7 |
| 1 1 −6 | 1.3603 | 68.98 | 2 | 152.0 | 7.6 | 59.0 | 9.6 |
| 3 3 −1 | 1.3589 | 69.06 | 2 | 108.4 | 3.9 | 9.6 | 0.3 |
| −4 1 3 | 1.3575 | 69.15 | 2 | 73.5 | 1.8 | 64.0 | 11.2 |
| 1 −6 2 | 1.3485 | 69.67 | 2 | 67.7 | 1.5 | 39.1 | 4.2 |
| 2 1 −6 | 1.3472 | 69.75 | 2 | 31.2 | 0.3 | 65.9 | 11.8 |
| 4 1 −2 | 1.3443 | 69.92 | 2 | 13.8 | 0.1 | 36.6 | 3.6 |
| 0 3 −6 | 1.3434 | 69.97 | 2 | 56.5 | 1.0 | 47.2 | 6.0 |

## Limits

As a test, six supercells were drawn from the harmonic phonons' own distribution of displacements, with zero-point motion. This is the rms force that the harmonic constants miss in them, as a share of the whole, at the first of 100, 300 and 600 K where it passes 40%. The test's supercell is smaller than the phonons', and has harmonic constants of its own. A large share need not shift an element's mean frequency much.

| T (K) | All atoms of F1 | O | Mn | Cu | Sn |
| --- | --- | --- | --- | --- | --- |
| 600 | 35% | 34% | 25% | 54% | 30% |

Texture, absorption, anomalous scattering and diffuse scattering are left out. Each ordering is periodic, so lines that come only from its order would be weaker, broader or absent in a disordered sample. The neutron pattern is the nuclei's alone, with no magnetic lines. For Cu in F1 54% of the rms force isn't harmonic at 600 K, so that element's motion is rough from there. No separate long-range electric term is added to the phonons, so the splitting of longitudinal from transverse optical modes is missing at Γ and rough near it. Fluorescence from Mn would raise the background at this wavelength (copper Kα₁).
